# Thermal expansion and heat capacity: Sm4Au3Br11, polymorph S6

The nominal charges in Sm4Au3Br11 are Sm +2, Au +1 and Br -1.

The phonons here are calculated in the learned interatomic potential that was used for the structure search.

A harmonic crystal doesn't expand. A real one does because its frequencies change with strain, so that straining it can lower the phonons' free energy at the cost of some elastic energy. Two routes are taken. The first expands to first order about the static structure, which gives every direction. The second finds the least of the free energy over several volumes, which also gives the bulk modulus against temperature, but it keeps the static shape of the cell at each volume. Neither includes the change of frequency that the phonons' own amplitudes bring.

## Polymorph S6

The structure (P-1, 36 atoms) was taken from DFT and relaxed again in the learned potential, since phonons need a structure at rest in the forces that are used. Its volume went from 30.245 to 28.837 Å³ per atom, a change of −4.7%, and the furthest that an atom moved within the cell was 0.273 Å. The conventional cell is then a = 7.284, b = 8.271 and c = 17.929 Å, with α = 99.1°, β = 97.4° and γ = 99.6°.

The force constants come from moving each of the 36 atoms of the primitive cell by ±0.02 Å along three axes, in a supercell of 1440 atoms whose shortest repeat is 37.4 Å. On a mesh of 10×10×4 wave vectors, which avoids Γ, the frequencies reach 5.99 THz and average 3.13 THz. The lowest is 0.12 THz, so none is imaginary.

The mesh's modes are spread as follows, per atom of the crystal. Each mode is divided among the elements by their shares of its kinetic energy.

| Frequency (THz) | All | Br | Sm | Au |
| --- | --- | --- | --- | --- |
| 0.00 to 0.20 | 0.0013 | 0.0005 | 0.0004 | 0.0004 |
| 0.20 to 0.40 | 0.0083 | 0.0034 | 0.0024 | 0.0025 |
| 0.40 to 0.60 | 0.0224 | 0.0093 | 0.0065 | 0.0066 |
| 0.60 to 0.80 | 0.0510 | 0.0173 | 0.0123 | 0.0214 |
| 0.80 to 1.00 | 0.0692 | 0.0238 | 0.0176 | 0.0278 |
| 1.00 to 1.20 | 0.0858 | 0.0273 | 0.0217 | 0.0369 |
| 1.20 to 1.40 | 0.0985 | 0.0342 | 0.0292 | 0.0350 |
| 1.40 to 1.60 | 0.1235 | 0.0435 | 0.0401 | 0.0399 |
| 1.60 to 1.80 | 0.1199 | 0.0429 | 0.0416 | 0.0353 |
| 1.80 to 2.00 | 0.1124 | 0.0482 | 0.0375 | 0.0266 |
| 2.00 to 2.20 | 0.0936 | 0.0423 | 0.0208 | 0.0305 |
| 2.20 to 2.40 | 0.1458 | 0.0998 | 0.0290 | 0.0171 |
| 2.40 to 2.60 | 0.1714 | 0.1176 | 0.0368 | 0.0171 |
| 2.60 to 2.79 | 0.1350 | 0.0934 | 0.0255 | 0.0161 |
| 2.79 to 2.99 | 0.1337 | 0.0912 | 0.0281 | 0.0145 |
| 2.99 to 3.19 | 0.0999 | 0.0713 | 0.0147 | 0.0139 |
| 3.19 to 3.39 | 0.1512 | 0.1219 | 0.0171 | 0.0122 |
| 3.39 to 3.59 | 0.1776 | 0.1437 | 0.0225 | 0.0114 |
| 3.59 to 3.79 | 0.1532 | 0.1230 | 0.0180 | 0.0122 |
| 3.79 to 3.99 | 0.2204 | 0.1710 | 0.0302 | 0.0192 |
| 3.99 to 4.19 | 0.1251 | 0.0864 | 0.0227 | 0.0160 |
| 4.19 to 4.39 | 0.1325 | 0.0794 | 0.0367 | 0.0164 |
| 4.39 to 4.59 | 0.0954 | 0.0494 | 0.0250 | 0.0210 |
| 4.59 to 4.79 | 0.1204 | 0.0778 | 0.0309 | 0.0118 |
| 4.79 to 4.99 | 0.1058 | 0.0713 | 0.0214 | 0.0131 |
| 4.99 to 5.19 | 0.0912 | 0.0603 | 0.0290 | 0.0020 |
| 5.19 to 5.39 | 0.0836 | 0.0451 | 0.0353 | 0.0031 |
| 5.39 to 5.59 | 0.0403 | 0.0236 | 0.0115 | 0.0051 |
| 5.59 to 5.79 | 0.0037 | 0.0019 | 0.0017 | 0.0001 |
| 5.79 to 5.99 | 0.0278 | 0.0126 | 0.0004 | 0.0148 |

### Heat capacity and entropy

With x = hν/kT, a mode adds k·x²eˣ/(eˣ − 1)² to the heat capacity, k[x/(eˣ − 1) − ln(1 − e⁻ˣ)] to the entropy, and hν/2 + kT ln(1 − e⁻ˣ) to the free energy. These are averaged over the mesh, and given per atom. The mean square frequency is 11.52 THz², which corresponds to a Debye temperature of (h/k)·√(5⟨ν²⟩/3) = 210 K.

| T (K) | Free energy (meV) | Energy (meV) | Entropy (k) | Cv (k) | Cv (J/(g K)) |
| --- | --- | --- | --- | --- | --- |
| 0 | 19.43 | 19.43 | 0.0000 | 0.0000 | 0.0000 |
| 30 | 19.09 | 20.17 | 0.4182 | 0.7997 | 0.0578 |
| 40 | 18.60 | 21.03 | 0.7040 | 1.2003 | 0.0867 |
| 50 | 17.87 | 22.22 | 1.0103 | 1.5472 | 0.1118 |
| 75 | 14.87 | 26.25 | 1.7610 | 2.1346 | 0.1542 |
| 100 | 10.35 | 31.22 | 2.4227 | 2.4486 | 0.1769 |
| 125 | 4.50 | 36.70 | 2.9897 | 2.6242 | 0.1896 |
| 150 | −2.48 | 42.48 | 3.4782 | 2.7295 | 0.1972 |
| 200 | −19.27 | 54.51 | 4.2810 | 2.8422 | 0.2054 |
| 250 | −39.14 | 66.89 | 4.9218 | 2.8972 | 0.2093 |
| 300 | −61.52 | 79.45 | 5.4530 | 2.9279 | 0.2116 |
| 350 | −86.02 | 92.11 | 5.9058 | 2.9467 | 0.2129 |
| 400 | −112.33 | 104.83 | 6.3002 | 2.9591 | 0.2138 |
| 450 | −140.24 | 117.60 | 6.6492 | 2.9676 | 0.2144 |
| 500 | −169.58 | 130.40 | 6.9622 | 2.9737 | 0.2149 |
| 600 | −231.98 | 156.06 | 7.5051 | 2.9817 | 0.2154 |
| 700 | −298.69 | 181.78 | 7.9652 | 2.9865 | 0.2158 |
| 800 | −369.09 | 207.53 | 8.3642 | 2.9897 | 0.2160 |
| 900 | −442.71 | 233.30 | 8.7164 | 2.9918 | 0.2162 |
| 1000 | −519.20 | 259.09 | 9.0317 | 2.9934 | 0.2163 |

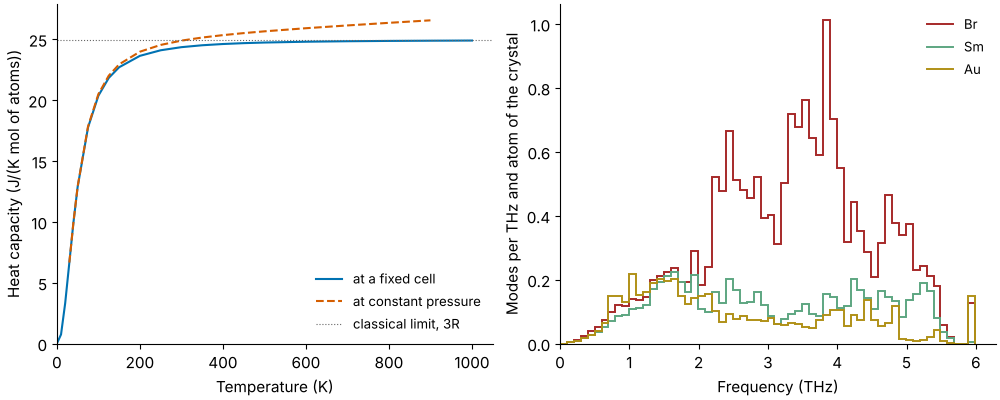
The lattice's heat capacity in S6 (left), and the density of the phonons from which it comes, divided among the elements by their shares of each mode's kinetic energy (right). The curve at constant pressure ends before the strain from warming passes 1.7% in the mean or 3% in one direction.

### Stiffness

The cell was strained by ±0.6% in each of the six Voigt directions, with shears as engineering strains, and its atoms were relaxed each time. x, y and z are the Cartesian axes in which the conventional cell's unit vectors are a = (1.000, −0.003, 0.003), b = (−0.164, 0.986, −0.009), c = (−0.132, −0.174, 0.976). Stresses are in GPa, and positive in tension.

| Strain | xx | yy | zz | yz | xz | xy | Energy (meV/atom) | Largest shift (Å) |
| --- | --- | --- | --- | --- | --- | --- | --- | --- |
| +xx | 0.223 | 0.072 | 0.086 | −0.007 | −0.001 | −0.020 | 0.125 | 0.021 |
| −xx | −0.242 | −0.077 | −0.094 | 0.007 | 0.001 | 0.024 | 0.129 | 0.021 |
| +yy | 0.072 | 0.366 | 0.148 | −0.010 | −0.024 | −0.036 | 0.202 | 0.010 |
| −yy | −0.076 | −0.380 | −0.151 | 0.009 | 0.024 | 0.038 | 0.207 | 0.011 |
| +zz | 0.087 | 0.146 | 0.325 | −0.006 | −0.057 | 0.012 | 0.181 | 0.023 |
| −zz | −0.093 | −0.153 | −0.347 | 0.005 | 0.062 | −0.015 | 0.188 | 0.024 |
| +yz | −0.007 | −0.011 | −0.007 | 0.112 | 0.000 | −0.027 | 0.063 | 0.007 |
| −yz | 0.006 | 0.009 | 0.004 | −0.113 | 0.000 | 0.027 | 0.063 | 0.007 |
| +xz | −0.001 | −0.024 | −0.061 | 0.000 | 0.046 | −0.003 | 0.028 | 0.012 |
| −xz | 0.001 | 0.024 | 0.059 | 0.000 | −0.046 | 0.002 | 0.027 | 0.012 |
| +xy | −0.022 | −0.038 | 0.013 | −0.027 | −0.002 | 0.032 | 0.020 | 0.015 |
| −xy | 0.022 | 0.037 | −0.014 | 0.027 | 0.003 | −0.032 | 0.020 | 0.015 |

Each column of the stiffness is the difference between two such stresses over 0.012. So C₁₁ = (0.223 − (−0.242))/0.012 = 38.7 GPa. Making the matrix symmetric and giving it the relaxed structure's symmetry changes no entry by more than 0.1 GPa.

| C (GPa) | xx | yy | zz | yz | xz | xy |
| --- | --- | --- | --- | --- | --- | --- |
| xx | 38.7 | 12.4 | 15.0 | −1.1 | −0.1 | −3.7 |
| yy | 12.4 | 62.2 | 24.9 | −1.6 | −4.0 | −6.2 |
| zz | 15.0 | 24.9 | 56.1 | −0.9 | −10.0 | 2.3 |
| yz | −1.1 | −1.6 | −0.9 | 18.7 | 0.0 | −4.5 |
| xz | −0.1 | −4.0 | −10.0 | 0.0 | 7.6 | −0.4 |
| xy | −3.7 | −6.2 | 2.3 | −4.5 | −0.4 | 5.3 |

Its least eigenvalue is 2.4 GPa, so it resists every strain. Its inverse is the compliance S, and one over the sum of S's upper left nine entries is the static bulk modulus under even pressure, 22.4 GPa.

### Grüneisen parameters

The force constants were calculated again in each of the twelve strained cells. A mode with eigenvector e and angular frequency ω then has γᵢ = −⟨e|∂D/∂εᵢ|e⟩/(2ω²) = −∂ln ω/∂εᵢ, where D is the dynamical matrix, and its volume parameter is the mean of γ along x, y and z. The optical modes at Γ are these. Modes within 0.005 THz share their mean. No separate long-range electric term is added to the phonons, so the splitting of longitudinal from transverse optical modes is missing at Γ and rough near it.

| Mode | THz | Mostly | γ xx | γ yy | γ zz | γ volume |
| --- | --- | --- | --- | --- | --- | --- |
| 4 | 0.65 | Br 52% | 3.18 | −0.04 | 1.71 | 1.62 |
| 5 | 0.68 | Au 53% | 1.74 | 0.65 | 2.12 | 1.50 |
| 6 | 0.91 | Au 38% | 1.00 | 1.29 | 2.59 | 1.62 |
| 7 | 0.93 | Br 41% | 0.97 | 0.68 | 2.19 | 1.28 |
| 8 | 0.99 | Br 42% | 0.61 | 0.84 | 2.81 | 1.42 |
| 9 | 1.03 | Au 85% | −0.03 | 2.21 | 1.57 | 1.25 |
| 10 | 1.19 | Au 64% | 2.06 | 1.16 | 2.37 | 1.87 |
| 11 | 1.26 | Au 45% | 1.35 | 1.62 | 3.03 | 2.00 |
| 12 | 1.33 | Au 68% | −1.20 | 0.50 | 2.07 | 0.45 |
| 13 | 1.40 | Au 59% | 0.62 | 0.67 | 0.63 | 0.64 |
| 14 | 1.49 | Au 54% | 0.18 | 0.70 | 2.37 | 1.08 |
| 15 | 1.50 | Sm 53% | 0.40 | 0.43 | 1.15 | 0.66 |
| 16 | 1.50 | Sm 52% | 0.00 | 0.49 | 0.59 | 0.36 |
| 17 | 1.52 | Br 34% | 1.20 | 0.00 | 1.65 | 0.95 |
| 18 | 1.55 | Br 40% | 0.90 | 0.68 | 1.84 | 1.14 |
| 19 | 1.61 | Sm 42% | 0.25 | 1.22 | 2.49 | 1.32 |
| 20 | 1.72 | Sm 39% | 1.71 | 1.00 | 4.57 | 2.42 |
| 21 | 1.83 | Au 61% | 0.86 | 0.89 | 1.85 | 1.20 |
| 22 | 1.84 | Br 42% | 0.86 | 0.89 | 1.85 | 1.20 |
| 23 | 1.91 | Br 42% | 1.14 | 0.18 | 3.63 | 1.65 |
| 24 | 1.91 | Br 44% | 1.14 | 0.18 | 3.63 | 1.65 |
| 25 | 1.93 | Sm 44% | 0.99 | 0.64 | 1.63 | 1.09 |
| 26 | 1.98 | Sm 43% | 0.94 | 0.31 | 2.81 | 1.35 |
| 27 | 1.98 | Sm 57% | 0.94 | 0.31 | 2.81 | 1.35 |
| 28 | 2.08 | Au 68% | 2.51 | 0.33 | 1.49 | 1.44 |
| 29 | 2.20 | Br 69% | 0.97 | 0.42 | 2.70 | 1.36 |
| 30 | 2.25 | Br 90% | 0.64 | 1.38 | 2.66 | 1.56 |
| 31 | 2.28 | Br 82% | 0.54 | 1.07 | 2.51 | 1.37 |
| 32 | 2.33 | Br 67% | 0.68 | 1.33 | 1.70 | 1.24 |
| 33 | 2.35 | Br 67% | 0.91 | 2.08 | 1.26 | 1.42 |
| 34 | 2.40 | Br 90% | 0.84 | 1.23 | 2.17 | 1.41 |
| 35 | 2.45 | Br 74% | 0.76 | 1.02 | 1.76 | 1.18 |
| 36 | 2.48 | Br 67% | 0.78 | 1.05 | 3.08 | 1.64 |
| 37 | 2.51 | Br 88% | 0.82 | 1.22 | 2.64 | 1.56 |
| 38 | 2.59 | Br 70% | 0.92 | 0.86 | 3.84 | 1.87 |
| 39 | 2.61 | Br 83% | 0.94 | 1.02 | 2.88 | 1.61 |
| 40 | 2.65 | Br 59% | 1.36 | 1.04 | 1.89 | 1.43 |
| 41 | 2.69 | Br 86% | 0.75 | 1.88 | 1.47 | 1.37 |
| 42 | 2.72 | Br 79% | 0.74 | 1.17 | 2.19 | 1.37 |
| 43 | 2.72 | Br 63% | 0.74 | 1.17 | 2.19 | 1.37 |
| 44 | 2.83 | Br 58% | 1.62 | 0.95 | 1.81 | 1.46 |
| 45 | 2.84 | Br 74% | 1.02 | 1.51 | 1.09 | 1.20 |
| 46 | 2.88 | Br 72% | 0.78 | 1.11 | 1.40 | 1.10 |
| 47 | 2.91 | Br 67% | 1.00 | 1.50 | 0.89 | 1.13 |
| 48 | 3.00 | Br 67% | 1.58 | 1.04 | 0.88 | 1.17 |
| 49 | 3.02 | Br 72% | 0.72 | 1.88 | 1.21 | 1.27 |
| 50 | 3.04 | Br 86% | 1.06 | 1.87 | 1.02 | 1.32 |
| 51 | 3.15 | Br 65% | 0.40 | 1.85 | 0.90 | 1.05 |
| 52 | 3.17 | Br 71% | 0.88 | 0.62 | 0.69 | 0.73 |
| 53 | 3.20 | Br 74% | 1.00 | 0.66 | 1.08 | 0.92 |
| 54 | 3.21 | Br 67% | 0.08 | 1.37 | 1.92 | 1.12 |
| 55 | 3.23 | Br 80% | 0.71 | 1.99 | 1.25 | 1.32 |
| 56 | 3.30 | Br 65% | 0.71 | 1.92 | 1.57 | 1.40 |
| 57 | 3.33 | Br 76% | 0.82 | 1.51 | 0.83 | 1.05 |
| 58 | 3.34 | Br 85% | 0.66 | 2.29 | 0.61 | 1.19 |
| 59 | 3.37 | Br 78% | 0.65 | 1.22 | 1.38 | 1.08 |
| 60 | 3.44 | Br 84% | 0.57 | 1.57 | 1.10 | 1.08 |
| 61 | 3.47 | Br 81% | 0.62 | 1.39 | 0.52 | 0.85 |
| 62 | 3.48 | Br 92% | 0.43 | 1.10 | 1.28 | 0.94 |
| 63 | 3.51 | Br 79% | 0.56 | 1.21 | 1.52 | 1.10 |
| 64 | 3.54 | Br 76% | 0.76 | 1.21 | 0.92 | 0.96 |
| 65 | 3.56 | Br 70% | 0.63 | 1.27 | 0.71 | 0.87 |
| 66 | 3.58 | Br 84% | 0.75 | 3.13 | 0.92 | 1.60 |
| 67 | 3.62 | Br 85% | 0.39 | 1.49 | 1.13 | 1.00 |
| 68 | 3.68 | Br 91% | 0.45 | 1.06 | 0.90 | 0.80 |
| 69 | 3.75 | Br 56% | 0.72 | 1.38 | 0.60 | 0.90 |
| 70 | 3.75 | Br 71% | 0.72 | 1.38 | 0.60 | 0.90 |
| 71 | 3.78 | Br 83% | 0.55 | 1.32 | 1.15 | 1.00 |
| 72 | 3.83 | Br 80% | 0.69 | 1.37 | 1.36 | 1.14 |
| 73 | 3.84 | Br 73% | 0.55 | 0.92 | 0.93 | 0.80 |
| 74 | 3.88 | Br 80% | 0.68 | 1.37 | 0.96 | 1.00 |
| 75 | 3.89 | Br 91% | 0.71 | 1.32 | 1.48 | 1.17 |
| 76 | 3.91 | Br 64% | 0.77 | 1.34 | 0.90 | 1.01 |
| 77 | 3.94 | Br 51% | 0.64 | 1.41 | 1.40 | 1.15 |
| 78 | 3.96 | Br 68% | 0.39 | 1.55 | 0.85 | 0.93 |
| 79 | 3.97 | Br 83% | 0.69 | 0.90 | 1.13 | 0.91 |
| 80 | 4.01 | Br 76% | 0.36 | 1.04 | 1.46 | 0.95 |
| 81 | 4.03 | Br 50% | 0.84 | 1.10 | 0.94 | 0.96 |
| 82 | 4.09 | Br 69% | 0.61 | 1.22 | 1.23 | 1.02 |
| 83 | 4.17 | Br 66% | 0.69 | 1.39 | 1.10 | 1.06 |
| 84 | 4.24 | Br 69% | 1.24 | 1.53 | 1.25 | 1.34 |
| 85 | 4.25 | Br 76% | 0.71 | 1.46 | 1.09 | 1.09 |
| 86 | 4.27 | Br 69% | 0.82 | 1.58 | 0.92 | 1.11 |
| 87 | 4.30 | Br 68% | 0.40 | 1.48 | 1.35 | 1.08 |
| 88 | 4.31 | Br 70% | 0.56 | 1.32 | 1.27 | 1.05 |
| 89 | 4.42 | Au 65% | 1.24 | 0.50 | 0.90 | 0.88 |
| 90 | 4.43 | Br 56% | 1.24 | 0.50 | 0.90 | 0.88 |
| 91 | 4.50 | Br 68% | 0.49 | 1.66 | 1.12 | 1.09 |
| 92 | 4.58 | Br 52% | 1.20 | 0.91 | 0.85 | 0.99 |
| 93 | 4.62 | Br 59% | 1.19 | 1.10 | 0.67 | 0.99 |
| 94 | 4.73 | Br 83% | 0.51 | 0.85 | 1.89 | 1.08 |
| 95 | 4.76 | Br 77% | 0.74 | 0.78 | 1.73 | 1.08 |
| 96 | 4.84 | Br 50% | 0.82 | 1.12 | 0.86 | 0.93 |
| 97 | 4.87 | Br 64% | 0.43 | 1.23 | 1.23 | 0.97 |
| 98 | 4.88 | Br 49% | 0.88 | 0.69 | 1.38 | 0.98 |
| 99 | 5.00 | Br 85% | 0.53 | 0.77 | 1.96 | 1.09 |
| 100 | 5.06 | Br 83% | 0.51 | 0.81 | 2.12 | 1.15 |
| 101 | 5.12 | Br 63% | 0.41 | 1.56 | 0.38 | 0.78 |
| 102 | 5.26 | Br 55% | 0.64 | 1.09 | 0.29 | 0.67 |
| 103 | 5.26 | Br 56% | 0.64 | 1.09 | 0.29 | 0.67 |
| 104 | 5.32 | Br 52% | 0.29 | 1.51 | 0.14 | 0.65 |
| 105 | 5.38 | Br 61% | 0.94 | 1.37 | 0.85 | 1.05 |
| 106 | 5.38 | Sm 54% | 0.94 | 1.37 | 0.85 | 1.05 |
| 107 | 5.43 | Br 58% | 0.99 | 1.47 | 1.15 | 1.20 |
| 108 | 5.97 | Au 54% | 1.90 | 1.39 | 1.74 | 1.67 |

Over the whole mesh, with the branches numbered by frequency at each wave vector:

| Branch | Range (THz) | Mean γ | Its standard deviation | Heat capacity at 300 K (k) | Mostly |
| --- | --- | --- | --- | --- | --- |
| 1 | 0.12 to 0.81 | 1.23 | 0.75 | 0.999 | Au 38% |
| 2 | 0.17 to 0.88 | 1.66 | 0.59 | 0.999 | Au 39% |
| 3 | 0.26 to 0.94 | 2.09 | 0.69 | 0.999 | Au 37% |
| 4 | 0.57 to 1.00 | 1.87 | 0.54 | 0.999 | Au 39% |
| 5 | 0.64 to 1.05 | 1.77 | 0.44 | 0.998 | Au 41% |
| 6 | 0.80 to 1.14 | 1.71 | 0.41 | 0.998 | Au 39% |
| 7 | 0.94 to 1.19 | 1.56 | 0.39 | 0.998 | Au 44% |
| 8 | 1.01 to 1.23 | 1.75 | 0.50 | 0.997 | Au 44% |
| 9 | 1.05 to 1.34 | 1.45 | 0.40 | 0.997 | Au 39% |
| 10 | 1.16 to 1.37 | 1.45 | 0.45 | 0.997 | Au 36% |
| 11 | 1.19 to 1.44 | 1.30 | 0.36 | 0.996 | Au 37% |
| 12 | 1.27 to 1.47 | 1.15 | 0.35 | 0.996 | Br 35% |
| 13 | 1.32 to 1.53 | 1.15 | 0.35 | 0.996 | Br 37% |
| 14 | 1.37 to 1.58 | 1.12 | 0.28 | 0.995 | Au 40% |
| 15 | 1.42 to 1.61 | 1.09 | 0.25 | 0.995 | Au 39% |
| 16 | 1.45 to 1.65 | 1.18 | 0.27 | 0.995 | Br 37% |
| 17 | 1.50 to 1.67 | 1.15 | 0.33 | 0.995 | Br 39% |
| 18 | 1.54 to 1.71 | 1.25 | 0.24 | 0.994 | Br 37% |
| 19 | 1.60 to 1.75 | 1.18 | 0.23 | 0.994 | Sm 35% |
| 20 | 1.64 to 1.80 | 1.28 | 0.30 | 0.994 | Br 36% |
| 21 | 1.72 to 1.88 | 1.22 | 0.28 | 0.993 | Br 37% |
| 22 | 1.77 to 1.90 | 1.24 | 0.27 | 0.993 | Br 40% |
| 23 | 1.83 to 1.97 | 1.35 | 0.33 | 0.992 | Br 42% |
| 24 | 1.88 to 2.00 | 1.32 | 0.27 | 0.992 | Br 48% |
| 25 | 1.93 to 2.03 | 1.35 | 0.21 | 0.992 | Br 45% |
| 26 | 1.96 to 2.11 | 1.35 | 0.19 | 0.991 | Br 40% |
| 27 | 1.99 to 2.19 | 1.38 | 0.18 | 0.991 | Br 41% |
| 28 | 2.08 to 2.23 | 1.45 | 0.17 | 0.990 | Br 46% |
| 29 | 2.14 to 2.26 | 1.45 | 0.14 | 0.990 | Br 63% |
| 30 | 2.20 to 2.28 | 1.49 | 0.17 | 0.989 | Br 67% |
| 31 | 2.23 to 2.31 | 1.47 | 0.18 | 0.989 | Br 68% |
| 32 | 2.27 to 2.35 | 1.42 | 0.17 | 0.989 | Br 69% |
| 33 | 2.33 to 2.42 | 1.38 | 0.12 | 0.988 | Br 72% |
| 34 | 2.36 to 2.44 | 1.42 | 0.14 | 0.988 | Br 71% |
| 35 | 2.37 to 2.48 | 1.42 | 0.14 | 0.988 | Br 73% |
| 36 | 2.40 to 2.51 | 1.41 | 0.14 | 0.987 | Br 69% |
| 37 | 2.42 to 2.53 | 1.45 | 0.15 | 0.987 | Br 69% |
| 38 | 2.45 to 2.60 | 1.43 | 0.13 | 0.987 | Br 68% |
| 39 | 2.46 to 2.64 | 1.43 | 0.12 | 0.986 | Br 68% |
| 40 | 2.49 to 2.67 | 1.39 | 0.14 | 0.986 | Br 69% |
| 41 | 2.54 to 2.70 | 1.42 | 0.13 | 0.985 | Br 71% |
| 42 | 2.57 to 2.74 | 1.39 | 0.13 | 0.985 | Br 70% |
| 43 | 2.58 to 2.78 | 1.39 | 0.13 | 0.985 | Br 64% |
| 44 | 2.62 to 2.83 | 1.29 | 0.18 | 0.984 | Br 67% |
| 45 | 2.69 to 2.87 | 1.23 | 0.16 | 0.984 | Br 70% |
| 46 | 2.76 to 2.91 | 1.16 | 0.14 | 0.983 | Br 69% |
| 47 | 2.79 to 2.93 | 1.18 | 0.18 | 0.983 | Br 68% |
| 48 | 2.82 to 3.01 | 1.12 | 0.19 | 0.982 | Br 66% |
| 49 | 2.85 to 3.05 | 1.27 | 0.12 | 0.982 | Br 67% |
| 50 | 2.88 to 3.09 | 1.26 | 0.14 | 0.981 | Br 69% |
| 51 | 2.94 to 3.14 | 1.28 | 0.15 | 0.981 | Br 68% |
| 52 | 3.03 to 3.17 | 1.35 | 0.16 | 0.980 | Br 73% |
| 53 | 3.12 to 3.21 | 1.09 | 0.23 | 0.979 | Br 74% |
| 54 | 3.16 to 3.29 | 1.03 | 0.14 | 0.978 | Br 78% |
| 55 | 3.21 to 3.32 | 1.10 | 0.13 | 0.978 | Br 80% |
| 56 | 3.24 to 3.34 | 1.10 | 0.15 | 0.977 | Br 82% |
| 57 | 3.30 to 3.39 | 1.08 | 0.12 | 0.977 | Br 82% |
| 58 | 3.31 to 3.43 | 1.09 | 0.14 | 0.976 | Br 83% |
| 59 | 3.34 to 3.45 | 1.09 | 0.12 | 0.976 | Br 81% |
| 60 | 3.38 to 3.49 | 1.02 | 0.10 | 0.975 | Br 81% |
| 61 | 3.41 to 3.51 | 1.04 | 0.09 | 0.975 | Br 79% |
| 62 | 3.45 to 3.53 | 1.00 | 0.10 | 0.974 | Br 79% |
| 63 | 3.50 to 3.57 | 1.06 | 0.09 | 0.974 | Br 81% |
| 64 | 3.53 to 3.60 | 1.07 | 0.11 | 0.973 | Br 82% |
| 65 | 3.55 to 3.63 | 1.05 | 0.11 | 0.973 | Br 82% |
| 66 | 3.58 to 3.64 | 1.07 | 0.15 | 0.973 | Br 82% |
| 67 | 3.62 to 3.68 | 0.94 | 0.09 | 0.972 | Br 82% |
| 68 | 3.65 to 3.74 | 0.96 | 0.11 | 0.971 | Br 80% |
| 69 | 3.69 to 3.77 | 0.96 | 0.11 | 0.971 | Br 79% |
| 70 | 3.74 to 3.81 | 1.00 | 0.10 | 0.970 | Br 78% |
| 71 | 3.77 to 3.84 | 1.01 | 0.07 | 0.970 | Br 78% |
| 72 | 3.79 to 3.86 | 0.97 | 0.08 | 0.969 | Br 80% |
| 73 | 3.81 to 3.88 | 0.97 | 0.08 | 0.969 | Br 81% |
| 74 | 3.83 to 3.90 | 1.02 | 0.08 | 0.969 | Br 82% |
| 75 | 3.86 to 3.93 | 1.02 | 0.07 | 0.968 | Br 80% |
| 76 | 3.88 to 3.95 | 1.00 | 0.07 | 0.968 | Br 77% |
| 77 | 3.90 to 3.99 | 1.06 | 0.09 | 0.968 | Br 73% |
| 78 | 3.93 to 4.02 | 1.06 | 0.12 | 0.967 | Br 74% |
| 79 | 3.95 to 4.04 | 1.02 | 0.08 | 0.967 | Br 70% |
| 80 | 3.99 to 4.08 | 1.01 | 0.07 | 0.966 | Br 70% |
| 81 | 4.03 to 4.09 | 1.02 | 0.08 | 0.965 | Br 73% |
| 82 | 4.09 to 4.17 | 1.08 | 0.06 | 0.964 | Br 66% |
| 83 | 4.14 to 4.22 | 1.07 | 0.07 | 0.964 | Br 61% |
| 84 | 4.18 to 4.28 | 1.07 | 0.08 | 0.963 | Br 60% |
| 85 | 4.20 to 4.33 | 1.05 | 0.08 | 0.962 | Br 60% |
| 86 | 4.23 to 4.40 | 1.02 | 0.09 | 0.961 | Br 57% |
| 87 | 4.26 to 4.45 | 1.00 | 0.07 | 0.961 | Br 55% |
| 88 | 4.30 to 4.49 | 1.00 | 0.06 | 0.960 | Br 59% |
| 89 | 4.34 to 4.55 | 0.96 | 0.08 | 0.959 | Br 54% |
| 90 | 4.38 to 4.60 | 0.95 | 0.07 | 0.958 | Br 54% |
| 91 | 4.45 to 4.66 | 0.99 | 0.08 | 0.957 | Br 57% |
| 92 | 4.50 to 4.69 | 0.96 | 0.08 | 0.956 | Br 57% |
| 93 | 4.56 to 4.72 | 0.96 | 0.07 | 0.955 | Br 57% |
| 94 | 4.66 to 4.75 | 1.06 | 0.07 | 0.954 | Br 68% |
| 95 | 4.73 to 4.77 | 1.09 | 0.05 | 0.953 | Br 75% |
| 96 | 4.75 to 4.85 | 1.03 | 0.07 | 0.952 | Br 56% |
| 97 | 4.80 to 4.88 | 1.01 | 0.07 | 0.951 | Br 58% |
| 98 | 4.86 to 4.92 | 1.04 | 0.06 | 0.951 | Br 69% |
| 99 | 4.95 to 4.99 | 1.01 | 0.08 | 0.949 | Br 83% |
| 100 | 4.98 to 5.07 | 1.00 | 0.11 | 0.948 | Br 77% |
| 101 | 5.01 to 5.15 | 0.85 | 0.07 | 0.947 | Br 65% |
| 102 | 5.03 to 5.26 | 0.75 | 0.08 | 0.946 | Br 58% |
| 103 | 5.07 to 5.31 | 0.78 | 0.06 | 0.945 | Br 56% |
| 104 | 5.13 to 5.37 | 0.79 | 0.10 | 0.943 | Br 55% |
| 105 | 5.17 to 5.42 | 0.82 | 0.14 | 0.942 | Br 54% |
| 106 | 5.21 to 5.52 | 1.01 | 0.24 | 0.940 | Br 57% |
| 107 | 5.42 to 5.69 | 1.17 | 0.27 | 0.938 | Br 58% |
| 108 | 5.95 to 5.99 | 1.68 | 0.01 | 0.927 | Au 53% |

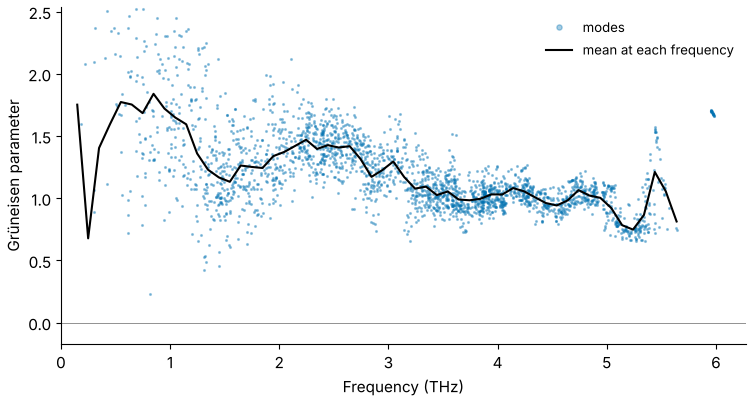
The volume Grüneisen parameters of 2,500 modes of S6 picked at random from the mesh, of which 17 lie outside the plot. A positive one softens as the crystal swells. Modes with a negative one hold 0.0% of the heat capacity at 300 K.

### Expansion to first order

Warming at a fixed cell builds up a thermal pressure, positive in compression, whose slope with temperature is Σ c·γᵢ/V over the modes, where c is a mode's heat capacity. Letting the cell yield turns that into α = S·Σ c·γ/V. At 300 K, Cv = 2.9279 k per atom and V = 28.837 Å³ per atom, so Cv/V = 1.4018 MPa/K.

| Direction | γ, weighted by heat capacity | Thermal pressure's slope (MPa/K) | α (10⁻⁶/K) |
| --- | --- | --- | --- |
| xx | 0.888 | 1.245 | 16.65 |
| yy | 1.152 | 1.615 | 9.93 |
| zz | 1.542 | 2.161 | 30.32 |
| yz | 0.049 | 0.069 | 5.12 |
| xz | −0.236 | −0.330 | 1.35 |
| xy | −0.086 | −0.120 | −7.85 |

The first three add up to a volume coefficient of 56.9×10⁻⁶/K, and the shears are engineering strains. The tensor's principal values are 7.8, 18.4, 30.6×10⁻⁶/K. Zero-point motion alone swells the static cell by 0.41% in volume. The heat capacity at constant pressure adds T·V·α·C·α, which is 0.0646 k per atom at 300 K.

| T (K) | γ = αBV/Cv | α along a (10⁻⁶/K) | along b | along c | α volume | Volume over the static one (%) | Cp (J/(K mol of atoms)) |
| --- | --- | --- | --- | --- | --- | --- | --- |
| 30 | 1.052 | 5.90 | 1.07 | 10.54 | 17.96 | 0.429 | 6.656 |
| 40 | 1.007 | 7.94 | 2.52 | 14.72 | 25.80 | 0.451 | 9.996 |
| 50 | 0.978 | 9.64 | 4.07 | 17.90 | 32.31 | 0.480 | 12.895 |
| 75 | 0.942 | 12.53 | 7.03 | 22.67 | 42.94 | 0.575 | 17.827 |
| 100 | 0.928 | 14.12 | 8.71 | 24.97 | 48.51 | 0.690 | 20.491 |
| 125 | 0.921 | 15.04 | 9.67 | 26.20 | 51.60 | 0.816 | 22.005 |
| 150 | 0.917 | 15.60 | 10.25 | 26.92 | 53.44 | 0.947 | 22.933 |
| 200 | 0.913 | 16.21 | 10.87 | 27.67 | 55.41 | 1.220 | 23.972 |
| 250 | 0.912 | 16.51 | 11.17 | 28.03 | 56.37 | 1.500 | 24.529 |
| 300 | 0.911 | 16.68 | 11.34 | 28.24 | 56.91 | 1.783 | 24.882 |
| 350 | 0.910 | 16.78 | 11.45 | 28.36 | 57.24 | 2.069 | 25.134 |
| 400 | 0.910 | 16.85 | 11.52 | 28.44 | 57.45 | 2.355 | 25.333 |
| 450 | 0.909 | 16.90 | 11.56 | 28.49 | 57.60 | 2.643 | 25.499 |
| 500 | 0.909 | 16.93 | 11.60 | 28.53 | 57.71 | 2.931 | 25.644 |
| 600 | 0.909 | 16.98 | 11.64 | 28.58 | 57.85 | 3.509 | 25.900 |
| 700 | 0.909 | 17.00 | 11.67 | 28.61 | 57.93 | 4.088 | 26.128 |
| 800 | 0.909 | 17.02 | 11.69 | 28.63 | 57.99 | 4.668 | 26.342 |
| 900 | 0.909 | 17.03 | 11.70 | 28.65 | 58.02 | 5.248 | 26.548 |

Under 30 K the mesh is too coarse for the few modes that count. By 1000 K the strain from warming has passed 1.7% in the mean or 3% in one direction, and a theory of first order gives no value.

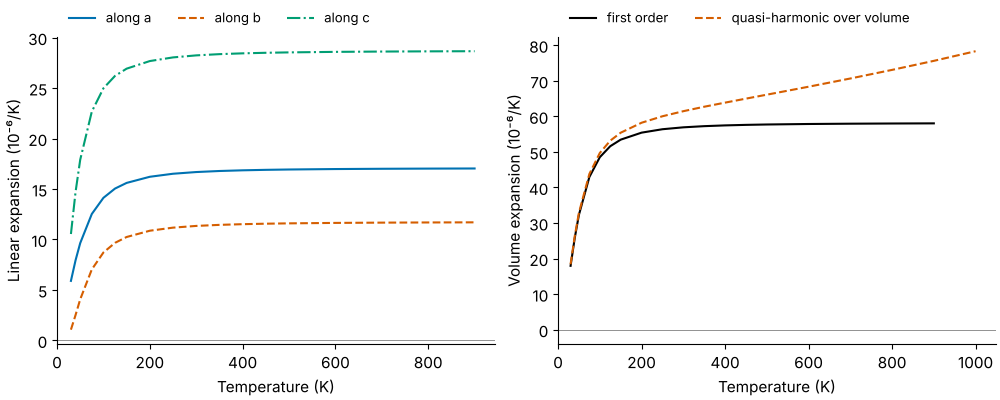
The coefficients of thermal expansion of S6, along the conventional cell's axes to first order (left) and of its volume (right). The first-order curves end before the strain from warming passes 1.7% in the mean or 3% in one direction. The quasi-harmonic curve ends where its least free energy leaves the volumes in the fit, or at 1,000 K.

### The quasi-harmonic approximation over volume

At each of these volumes the cell's shape and the atoms were relaxed in the static potential, and the phonons were calculated again. Energies are in meV per atom, the static one being measured from the static minimum.

| Change (%) | Volume (Å³/atom) | Static energy | Static pressure (GPa) | Lowest mode (THz) | Mean (THz) | Phonons' free energy at 0 K | 300 K | 600 K | 900 K | In the fit |
| --- | --- | --- | --- | --- | --- | --- | --- | --- | --- | --- |
| −3.5 | 27.828 | 2.71 | 0.899 | 0.13 | 3.231 | 20.04 | −58.95 | −226.92 | −435.15 | yes |
| −2.0 | 28.260 | 0.85 | 0.485 | 0.13 | 3.187 | 19.77 | −60.06 | −229.12 | −438.42 | yes |
| −1.0 | 28.549 | 0.21 | 0.233 | 0.12 | 3.160 | 19.60 | −60.80 | −230.56 | −440.59 | yes |
| 0.0 | 28.837 | 0.00 | 0.000 | 0.12 | 3.132 | 19.43 | −61.52 | −231.98 | −442.71 | yes |
| 1.0 | 29.125 | 0.20 | −0.216 | 0.12 | 3.106 | 19.27 | −62.24 | −233.39 | −444.81 | yes |
| 2.0 | 29.414 | 0.77 | −0.414 | 0.12 | 3.082 | 19.12 | −62.93 | −234.75 | −446.86 | yes |
| 3.5 | 29.846 | 2.26 | −0.682 | 0.12 | 3.046 | 18.90 | −63.94 | −236.74 | −449.82 | yes |
| 5.0 | 30.279 | 4.42 | −0.915 | 0.12 | 3.012 | 18.69 | −65.00 | −238.83 | −452.95 | yes |
| 7.0 | 30.856 | 8.18 | −1.164 | 0.11 | 2.974 | 18.45 | −66.24 | −241.29 | −456.63 | yes |
| 9.5 | 31.577 | 13.98 | −1.404 | 0.11 | 2.930 | 18.18 | −67.78 | −244.33 | −461.19 | yes |

The static energy is fitted by a third-order Birch–Murnaghan curve, which gives the calculated pressures within 0.02 GPa, and the phonons' free energy by a parabola, which misses it at 300 K by at most 0.040 meV per atom. Their sum F is least at the equilibrium volume. There B = V·∂²F/∂V², α = (∂s/∂V)/B with s the entropy, and Cp = Cv + T·V·B·α².

| T (K) | Volume (Å³/atom) | B (GPa) | α volume (10⁻⁶/K) | The same to first order | Cp (J/(K mol of atoms)) |
| --- | --- | --- | --- | --- | --- |
| 0 | 28.9478 | 22.2 | 0.0 | 0.0 | 0.000 |
| 50 | 28.9693 | 22.0 | 32.9 | 32.3 | 12.938 |
| 75 | 28.9975 | 21.8 | 43.8 | 42.9 | 17.853 |
| 100 | 29.0312 | 21.7 | 49.7 | 48.5 | 20.495 |
| 125 | 29.0687 | 21.5 | 53.2 | 51.6 | 21.988 |
| 150 | 29.1080 | 21.3 | 55.4 | 53.4 | 22.897 |
| 200 | 29.1915 | 20.9 | 58.2 | 55.4 | 23.904 |
| 250 | 29.2777 | 20.5 | 60.0 | 56.4 | 24.434 |
| 300 | 29.3667 | 20.1 | 61.4 | 56.9 | 24.763 |
| 350 | 29.4586 | 19.7 | 62.7 | 57.2 | 24.996 |
| 400 | 29.5513 | 19.3 | 63.9 | 57.5 | 25.176 |
| 450 | 29.6469 | 18.9 | 65.0 | 57.6 | 25.327 |
| 500 | 29.7444 | 18.5 | 66.1 | 57.7 | 25.459 |
| 600 | 29.9450 | 17.7 | 68.3 | 57.8 | 25.696 |
| 700 | 30.1540 | 17.0 | 70.6 | 57.9 | 25.915 |
| 800 | 30.3714 | 16.2 | 73.1 | 58.0 | 26.130 |
| 900 | 30.5973 | 15.5 | 75.6 | 58.0 | 26.346 |
| 1000 | 30.8344 | 14.7 | 78.3 | none | 26.568 |

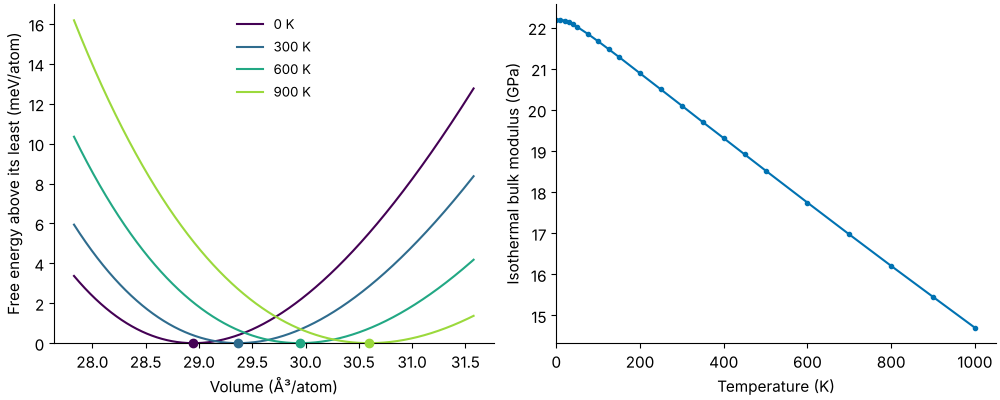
The fitted quasi-harmonic free energy of S6 against volume, each curve measured from its own lowest value, with a dot on each minimum that lies inside the range (left). The bulk modulus is the curvature at the minimum (right).

### Error bars

The first-order calculation was repeated with a supercell of 612 atoms, a mesh of 8×8×4 and strains of ±1.0%. Its lowest mode is 0.15 THz. At 300 K the two runs give the following.

| Run | α along a (10⁻⁶/K) | along b | along c | α volume | γ = αBV/Cv | Static B (GPa) | Cp (J/(K mol of atoms)) | Entropy (J/(K mol of atoms)) |
| --- | --- | --- | --- | --- | --- | --- | --- | --- |
| Main | 16.68 | 11.34 | 28.24 | 56.91 | 0.91 | 22.43 | 24.88 | 45.34 |
| Repeated | 16.69 | 11.29 | 28.36 | 57.03 | 0.91 | 22.44 | 24.88 | 45.34 |

The fit over volume was repeated without an outer volume.

| Fit | B (GPa) | α volume (10⁻⁶/K) |
| --- | --- | --- |
| All volumes | 20.10 | 61.45 |
| Without the smallest | 20.26 | 61.07 |
| Without the largest | 20.12 | 61.43 |

| Value | Source | Arithmetic | Change |
| --- | --- | --- | --- |
| Volume expansion, first order (10⁻⁶/K) | supercell, mesh and strain | 57.03 − 56.91 | 0.12 |
| Volume expansion, first order (10⁻⁶/K) | the two theories | 61.45 − 56.91 | 4.54 |
| Volume expansion, quasi-harmonic over volume (10⁻⁶/K) | the two theories | 56.91 − 61.45 | −4.54 |
| Volume expansion, quasi-harmonic over volume (10⁻⁶/K) | the fit's range | 61.07 − 61.45 | −0.38 |
| Grüneisen parameter, αBV/Cv | supercell, mesh and strain | 0.91 − 0.91 | 0.00 |
| Grüneisen parameter, αBV/Cv | the two theories | 4.54 × 0.0160, which is BV/Cv in 10⁶ K | 0.07 |
| Cp (J/(K mol of atoms)) | supercell, mesh and strain | 24.88 − 24.88 | 0.00 |
| Cp (J/(K mol of atoms)) | the expansion's bar | 2 × 4.54/56.91 × 0.54, which is Cp − Cv | 0.09 |
| Vibrational entropy (J/(K mol of atoms)) | supercell, mesh and strain | 45.34 − 45.34 | 0.00 |
| Static bulk modulus (GPa) | supercell, mesh and strain | 22.44 − 22.43 | 0.01 |
| Bulk modulus, quasi-harmonic over volume (GPa) | the fit's range | 20.26 − 20.10 | 0.16 |

A value's bar is the root of the sum of the squares of its changes, and at least one in the last place that is printed.

## The polymorph's values

| At 300 K | Value | Error bar | The bar covers |
| --- | --- | --- | --- |
| Volume expansion, first order (10⁻⁶/K) | 56.9 | ±4.5 | supercell, mesh and strain; the two theories |
| Volume expansion, quasi-harmonic over volume (10⁻⁶/K) | 61.4 | ±4.6 | the two theories; the fit's range |
| Grüneisen parameter, αBV/Cv | 0.91 | ±0.07 | supercell, mesh and strain; the two theories |
| Cp (J/(K mol of atoms)) | 24.88 | ±0.09 | supercell, mesh and strain; the expansion's bar |
| Vibrational entropy (J/(K mol of atoms)) | 45.34 | ±0.01 | supercell, mesh and strain |
| Static bulk modulus (GPa) | 22.4 | ±0.1 | supercell, mesh and strain |
| Bulk modulus, quasi-harmonic over volume (GPa) | 20.1 | ±0.2 | the fit's range |
| Cp (J/(g K)) | 0.216 | ±0.001 | supercell, mesh and strain; the expansion's bar |
| Debye temperature of the hot limit, from the mean square frequency (K) | 210 | not calculated | nothing |

The linear expansion of S6 at 300 K, to first order and in 10⁻⁶/K, is:

| Run | Along a | Along b | Along c | Least principal value | Middle | Greatest |
| --- | --- | --- | --- | --- | --- | --- |
| Main | 16.7 | 11.3 | 28.2 | 7.8 | 18.4 | 30.6 |
| Repeated with other settings | 16.7 | 11.3 | 28.4 | 7.6 | 18.6 | 30.9 |

As a test, six supercells were drawn from the harmonic phonons' own distribution of displacements, with zero-point motion. This is the rms force that the harmonic constants miss in them, as a share of the whole, at the first of 100, 300 and 600 K where it passes 40%. The test's supercell is smaller than the phonons', and has harmonic constants of its own. A large share need not shift an element's mean frequency much.

| T (K) | All atoms of S6 | Br | Sm | Au |
| --- | --- | --- | --- | --- |
| 600 | 40% | 37% | 39% | 46% |

No bar covers anharmonicity beyond the quasi-harmonic level or the functional's error. The potential has no spins, so magnetic order, its heat capacity and its coupling to the lattice are left out. In S6 40% of the rms force at 600 K isn't harmonic, so its values at that temperature and above are rough. No separate long-range electric term is added to the phonons, so the splitting of longitudinal from transverse optical modes is missing at Γ and rough near it. Values above room temperature assume that the phase survives. The electrons' heat capacity is left out.
